# Growing a film: the amorphous limit and substrates: SrLi2ThO4, polymorph F1

The nominal charges in SrLi2ThO4 are Sr +2, Li +1, Th +4 and O -2.

Five copies of S1, of 96 atoms each, were melted in the learned potential at 4000 K, which is superheated and no melting point, and held there for 4 ps. Each liquid was relaxed as it stood, and also cooled from 3000 to 800 K at 137.5 K/ps and then relaxed.

To melt it, the crystal was expanded and heated in steps. The slowest element's mean square displacement in each step, as the median of the five, and then in each held liquid over its second half:
```
1200 K  0.22 Å²
1600 K  0.33 Å²
2000 K  1.08 Å²
2500 K  2.24 Å²
3200 K  3.40 Å²
4000 K  4.14 Å²
in the liquids: 8.2 4.5 5.3 10.1 6.7 Å²
```

Energies in meV/atom at 0 K. Strongest Bragg peak (S1 has 0.91; above 0.5 not counted as a glass). Share of the nominal anions bonded to another one.
```
melt  quench   E - E(S1)  V/V(S1)  Bragg peak  paired anions
   1  at once     +135.8     1.13        0.21           0.00
   2  at once     +152.9     1.20        0.18           0.00
   3  at once     +139.6     1.12        0.19           0.00
   4  at once     +134.3     1.15        0.20           0.00
   5  at once     +136.9     1.19        0.30           0.00
   1  cooled      +115.4     1.13        0.41           0.00
   2  cooled      +116.1     1.10        0.29           0.00
   3  cooled      +114.6     1.12        0.17           0.00
   4  cooled      +106.8     1.11        0.33           0.00
   5  cooled      +104.5     1.11        0.17           0.00
at once: 5 glasses, lowest +134.3, mean +139.9, standard deviation 7.5
cooled: 5 glasses, lowest +104.5, mean +111.5, standard deviation 5.4
```

The samples are small and were cooled in picoseconds, so a real amorphous film would lie lower, and the limit is an upper bound. The standard deviation is between melts, and leaves out the error of the potential. Only lattices were compared, with nothing calculated of the interface or of reactions at it. Matches in large cells often arise by chance.

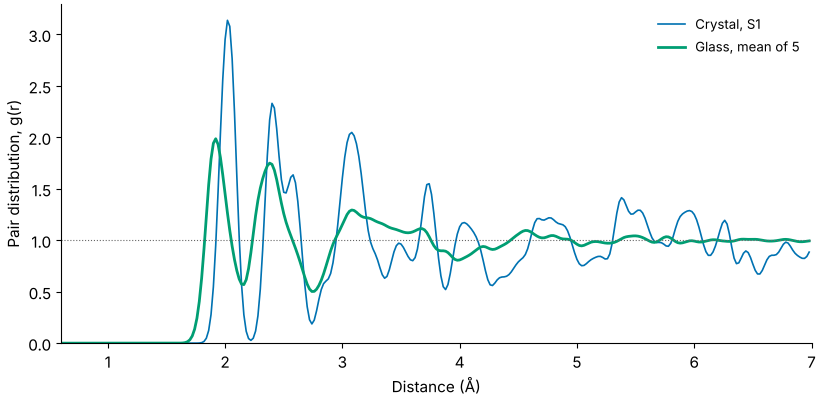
The pair distribution of all atoms in S1 and in the cooled glasses, broadened by 0.05 Å.

Each close polymorph's matches follow. Planes are indexed in the conventional cell on the first line, and a positive strain stretches the film.

```
F1: P-1, a b c 5.809 5.839 6.208, angles 93.7 90.2 101.7, from DFT, at this ordering's positions with shared sites taken as one
substrate  face        film plane  cells, film:substrate  area (Å²)  film's strains (%)
InP        (1 1 0)     (0 1 0)                       2:3       73.5  +1.39 +0.52
MgO        (1 1 0)     (0 1 0)                       2:6       74.4  +1.98 +1.11
BaF2       (1 1 1)     (1 0 -1)                      2:6       98.8  +2.77 -1.31
Cu         (1 1 1)     (1 0 -1)                     2:18       98.8  +2.79 -1.28
substrates that match: 4 of 29
```

```
S2: P-1, a b c 5.382 7.237 11.844, angles 90.3 90.0 91.8, from DFT, at this ordering's positions with shared sites taken as one
substrate  face        film plane  cells, film:substrate  area (Å²)  film's strains (%)
SrTiO3     (1 1 0)     (0 1 0)                       1:3       64.4  +2.40 -1.30
GaP        (1 1 0)     (0 1 0)                       1:3       62.8  +1.06 -2.59
Si         (1 1 0)     (0 1 0)                       1:3       62.6  +0.97 -2.67
MgO        (0 0 1)     (0 0 1)                       2:9       78.9  +2.65 -1.32
Pt         (1 1 1)     (1 0 -1)                     1:14       93.6  +1.78 -2.32
substrates that match: 5 of 29
```

Those substrates' conventional cells, in Å, as relaxed in r²SCAN+rVV10:
```
InP      F-43m     5.887 5.887 5.887
MgO      Fm-3m     4.187 4.187 4.187
BaF2     Fm-3m     6.166 6.166 6.166
Cu       Fm-3m     3.561 3.561 3.561
SrTiO3   Pm-3m     3.897 3.897 3.897
GaP      F-43m     5.439 5.439 5.439
Si       Fd-3m     5.434 5.434 5.434
Pt       Fm-3m     3.929 3.929 3.929
```
